# Optical properties: AcV9Sn2, polymorph F1 (part 1 of 2)

AcV9Sn2 is treated as an alloy, with no charges.

Values are weighted means over 2 orderings of this polymorph, ordering F1-1 (P-3m1) (86%) and ordering F1-2 (P-3m1) (14%), which together stand for 100% of its weight at 300 K. Each one's share includes the orderings that it stands for, which have no DFT of their own.



## Ordering F1-1 (P-3m1)

### Set-up

The cell has 12 atoms, and these vectors in Å, which fix the axes x, y and z and all fractional coordinates: a₁ = (4.3729, 0.0000, 0.0000); a₂ = (-2.1864, 3.7870, 0.0000); a₃ = (0.0000, 0.0000, 13.0833). The ground state is that of r²SCAN+rVV10 in VASP, at 600 eV on a 9×9×3 mesh, with 156 valence electrons. No Hubbard U is added. The spins are in the lowest collinear order that was found for a cell of 12 atoms, with opposed sublattices.

```
       N       E                     dE             d eps       ncg     rms          rms(c)
DAV:   1    -0.261291827180E+03   -0.26129E+03   -0.13733E-03 19022   0.139E-01    0.256E-02
DAV:   2    -0.261291829461E+03   -0.22813E-05   -0.98982E-05 13230   0.880E-02    0.169E-02
DAV:   3    -0.261291831908E+03   -0.24465E-05   -0.25007E-05 11066   0.405E-02    0.145E-02
DAV:   4    -0.261291833532E+03   -0.16240E-05   -0.10153E-05 10026   0.324E-02    0.132E-02
DAV:   5    -0.261291836320E+03   -0.27883E-05   -0.61447E-06  8930   0.267E-02
   1 F= -.26129184E+03 E0= -.26127356E+03  d E =-.365531E-01  mag=     2.7032
```

Its density was then held while many empty bands were found on other meshes. ε₂ is the sum of the squared dipoles of all the vertical transitions at each energy, broadened by Gaussians of 0.2 eV, and ε₁ follows from it by the Kramers–Kronig relation. This treats electrons and holes as independent, so it has no excitons, no local fields and no transitions that need a phonon. These are the optical run's main settings.

```
ENCUT = 600
NBANDS = 155
ISMEAR = 0
SIGMA = 0.2
ISPIN = 2
METAGGA = R2SCAN
LUSE_VDW = True
BPARAM = 11.95
CPARAM = 0.0093
ICHARG = 11
LOPTICS = True
OMEGAMAX = 120
NEDOS = 12001
CSHIFT = 0.01
```

### Convergence

Bands cross the Fermi level, so there is no gap, and the free electrons screen light with a plasma energy ωp, which their velocities at the Fermi level set. A run is complete up to its top band's lowest level, measured from the Fermi level, and VASP rounds the number of bands up to suit its processors.

On the 12×12×4 mesh VASP gives this tensor of ωp², in eV²:

```
 plasma frequency squared (from intraband transitions)
       4.554       0.000      -0.000
       0.000       4.554       0.000
       0.000       0.000       2.262
```

On the 13×13×4 mesh VASP gives this tensor of ωp², in eV²:

```
 plasma frequency squared (from intraband transitions)
       4.560       0.000       0.000
       0.000       4.560       0.000
       0.000       0.000       2.196
```

On the 14×14×4 mesh VASP gives this tensor of ωp², in eV²:

```
 plasma frequency squared (from intraband transitions)
       4.467       0.000       0.000
       0.000       4.467       0.000
      -0.000       0.000       2.195
```

| Mesh | Distinct points | Bands | Complete to (eV) | ωp² along x (eV²) | Along y | Along z |
| --- | --- | --- | --- | --- | --- | --- |
| 12×12×4 | 69 | 160 | 18.29 | 4.55 | 4.55 | 2.26 |
| 13×13×4 | 77 | 160 | 18.45 | 4.56 | 4.56 | 2.20 |
| 14×14×4 | 88 | 160 | 18.43 | 4.47 | 4.47 | 2.19 |

A metal's sums are rough, so the meshes are averaged. The free electrons add −ωp² / (ω (ω + iγ)) to the tensor, with an assumed damping γ of 0.1 eV. VASP's mean ωp² is 3.757 eV², whose root is 1.94 eV. That is rough, and its filling is smeared by 0.2 eV. The calculation of the carriers, which interpolates the bands to a far denser mesh, gave principal plasma energies of 1.348, 2.017 and 2.017 eV. Those are used from here on, along their own axes: 1.348 eV along (0.00, 0.00, 1.00), 2.017 eV along (1.00, 0.00, 0.00) and 2.017 eV along (0.00, 1.00, 0.00).

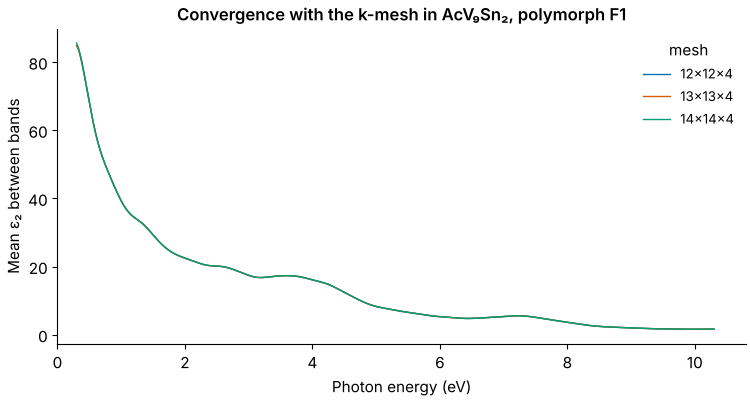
Ordering F1-1 (P-3m1). The mean ε₂ of transitions between bands on each k-mesh, as calculated, with no shift and no further smoothing.

### The spectrum

These are rows of VASP's imaginary part, every 0.1 eV and then every 0.5, on the 14×14×4 mesh, which has only the transitions between bands.

```
  frequency dependent IMAGINARY DIELECTRIC FUNCTION (independent particle, no local field effects) density-density
     E(ev)      X         Y         Z        XY        YZ        ZX
    0.100000   48.716254   48.716254   62.373024    0.000000    0.000000   -0.000000
    0.200000   75.456334   75.456334   93.514934    0.000000   -0.000000   -0.000000
    0.300000   81.577744   81.577744   93.780618    0.000000    0.000000   -0.000000
    0.400000   77.282632   77.282632   81.017312    0.000000    0.000000   -0.000000
    0.500000   68.753322   68.753322   67.324953    0.000000    0.000000   -0.000000
    0.600000   60.517410   60.517410   56.068709    0.000000    0.000000   -0.000000
    0.700000   55.091637   55.091637   47.031332    0.000000   -0.000000   -0.000000
    0.800000   51.487490   51.487490   39.660097    0.000000    0.000000   -0.000000
    0.900000   47.592316   47.592316   34.426059    0.000000   -0.000000   -0.000000
    1.000000   42.950811   42.950811   31.962080    0.000000   -0.000000    0.000000
    1.100000   38.765007   38.765007   31.549343    0.000000   -0.000000    0.000000
    1.200000   36.041000   36.041000   31.536228    0.000000   -0.000000    0.000000
    1.300000   34.251000   34.251000   30.923199    0.000000   -0.000000    0.000000
    1.400000   32.106035   32.106035   29.910750    0.000000   -0.000000    0.000000
    1.500000   29.370583   29.370583   28.989509    0.000000   -0.000000    0.000000
    1.600000   26.769090   26.769090   28.109540    0.000000   -0.000000    0.000000
    1.700000   24.721479   24.721479   27.038401    0.000000   -0.000000    0.000000
    1.800000   23.255007   23.255007   25.907026    0.000000   -0.000000    0.000000
    1.900000   22.318347   22.318347   24.921653    0.000000   -0.000000    0.000000
    2.000000   21.708706   21.708706   24.019883    0.000000    0.000000    0.000000
    2.100000   21.202405   21.202405   23.012946    0.000000    0.000000    0.000000
    2.200000   20.713817   20.713817   21.927512    0.000000    0.000000   -0.000000
    2.300000   20.238446   20.238446   21.162488    0.000000    0.000000   -0.000000
    2.400000   19.799789   19.799789   21.122022    0.000000    0.000000   -0.000000
    2.500000   19.373737   19.373737   21.663514    0.000000   -0.000000    0.000000
    2.600000   18.891989   18.891989   22.077744    0.000000   -0.000000    0.000000
    2.700000   18.377408   18.377408   21.755453    0.000000   -0.000000    0.000000
    2.800000   17.903658   17.903658   20.748746    0.000000   -0.000000    0.000000
    2.900000   17.455644   17.455644   19.449167    0.000000   -0.000000    0.000000
    3.000000   17.042867   17.042867   18.120831    0.000000   -0.000000    0.000000
    3.100000   16.816128   16.816128   17.047395    0.000000   -0.000000    0.000000
    3.200000   16.881477   16.881477   16.506076    0.000000   -0.000000    0.000000
    3.300000   17.137148   17.137148   16.450581    0.000000   -0.000000    0.000000
    3.400000   17.374509   17.374509   16.641519    0.000000   -0.000000    0.000000
    3.500000   17.431630   17.431630   16.957179    0.000000   -0.000000    0.000000
    3.600000   17.275703   17.275703   17.381149    0.000000   -0.000000    0.000000
    3.700000   16.983062   16.983062   17.768752    0.000000   -0.000000    0.000000
    3.800000   16.596962   16.596962   17.846857    0.000000   -0.000000    0.000000
    3.900000   16.068353   16.068353   17.630035    0.000000   -0.000000    0.000000
    4.000000   15.399463   15.399463   17.478237    0.000000   -0.000000    0.000000
    4.100000   14.698162   14.698162   17.481414    0.000000   -0.000000    0.000000
    4.200000   14.009292   14.009292   17.256825    0.000000   -0.000000    0.000000
    4.300000   13.249643   13.249643   16.552823    0.000000   -0.000000    0.000000
    4.400000   12.355332   12.355332   15.560556    0.000000   -0.000000    0.000000
    4.500000   11.367008   11.367008   14.560087    0.000000   -0.000000   -0.000000
    4.600000   10.362399   10.362399   13.625219    0.000000    0.000000   -0.000000
    4.700000    9.400447    9.400447   12.671626    0.000000    0.000000   -0.000000
    4.800000    8.556219    8.556219   11.657984    0.000000    0.000000    0.000000
    4.900000    7.921468    7.921468   10.663817    0.000000    0.000000   -0.000000
    5.000000    7.521126    7.521126    9.798893    0.000000    0.000000   -0.000000
    5.100000    7.264547    7.264547    9.114373    0.000000    0.000000   -0.000000
    5.200000    7.014309    7.014309    8.554653    0.000000    0.000000   -0.000000
    5.300000    6.720772    6.720772    8.045859    0.000000    0.000000   -0.000000
    5.400000    6.430350    6.430350    7.628408    0.000000    0.000000   -0.000000
    5.500000    6.158709    6.158709    7.348380    0.000000    0.000000    0.000000
    5.600000    5.874550    5.874550    7.112646    0.000000   -0.000000    0.000000
    5.700000    5.589884    5.589884    6.790355    0.000000   -0.000000    0.000000
    5.800000    5.357274    5.357274    6.369554    0.000000    0.000000   -0.000000
    5.900000    5.205726    5.205726    5.957060    0.000000    0.000000   -0.000000
    6.000000    5.106822    5.106822    5.655121    0.000000    0.000000   -0.000000
    6.100000    4.992851    4.992851    5.476465    0.000000    0.000000   -0.000000
    6.200000    4.822774    4.822774    5.371294    0.000000    0.000000    0.000000
    6.300000    4.634015    4.634015    5.292466    0.000000    0.000000    0.000000
    6.400000    4.513477    4.513477    5.240901    0.000000   -0.000000    0.000000
    6.500000    4.511255    4.511255    5.252584    0.000000    0.000000    0.000000
    6.600000    4.601474    4.601474    5.341431    0.000000    0.000000    0.000000
    6.700000    4.725538    4.725538    5.466140    0.000000    0.000000   -0.000000
    6.800000    4.839430    4.839430    5.580992    0.000000    0.000000   -0.000000
    6.900000    4.929786    4.929786    5.722013    0.000000    0.000000   -0.000000
    7.000000    5.014120    5.014120    5.955974    0.000000    0.000000   -0.000000
    7.100000    5.098103    5.098103    6.234155    0.000000    0.000000   -0.000000
    7.200000    5.133114    5.133114    6.393904    0.000000    0.000000   -0.000000
    7.300000    5.074453    5.074453    6.340030    0.000000    0.000000   -0.000000
    7.400000    4.935056    4.935056    6.113768    0.000000    0.000000   -0.000000
    7.500000    4.738712    4.738712    5.777026    0.000000    0.000000   -0.000000
    7.600000    4.506338    4.506338    5.365900    0.000000    0.000000    0.000000
    7.700000    4.271281    4.271281    4.934122    0.000000   -0.000000    0.000000
    7.800000    4.035329    4.035329    4.547707    0.000000   -0.000000    0.000000
    7.900000    3.768547    3.768547    4.225814    0.000000   -0.000000    0.000000
    8.000000    3.476530    3.476530    3.931869    0.000000   -0.000000    0.000000
    8.100000    3.192171    3.192171    3.629323    0.000000   -0.000000    0.000000
    8.200000    2.932142    2.932142    3.315016    0.000000   -0.000000    0.000000
    8.300000    2.710178    2.710178    3.008058    0.000000   -0.000000    0.000000
    8.400000    2.538572    2.538572    2.727987    0.000000   -0.000000    0.000000
    8.500000    2.406420    2.406420    2.492040    0.000000   -0.000000    0.000000
    8.600000    2.298599    2.298599    2.321216    0.000000    0.000000   -0.000000
    8.700000    2.212480    2.212480    2.216715    0.000000    0.000000   -0.000000
    8.800000    2.139639    2.139639    2.137946    0.000000    0.000000   -0.000000
    8.900000    2.073301    2.073301    2.036309    0.000000    0.000000   -0.000000
    9.000000    2.015429    2.015429    1.905059    0.000000   -0.000000   -0.000000
    9.100000    1.960823    1.960823    1.777257    0.000000   -0.000000   -0.000000
    9.200000    1.899946    1.899946    1.691430    0.000000    0.000000   -0.000000
    9.300000    1.828255    1.828255    1.663393    0.000000    0.000000   -0.000000
    9.400000    1.751419    1.751419    1.683333    0.000000   -0.000000   -0.000000
    9.500000    1.684315    1.684315    1.722651    0.000000    0.000000    0.000000
    9.600000    1.639266    1.639266    1.736979    0.000000   -0.000000    0.000000
    9.700000    1.617382    1.617382    1.688952    0.000000    0.000000    0.000000
    9.800000    1.617309    1.617309    1.589880    0.000000    0.000000    0.000000
    9.900000    1.643527    1.643527    1.493083    0.000000   -0.000000    0.000000
   10.000000    1.691981    1.691981    1.424874    0.000000   -0.000000    0.000000
   10.100000    1.749689    1.749689    1.364882    0.000000   -0.000000    0.000000
   10.200000    1.806040    1.806040    1.296807    0.000000   -0.000000   -0.000000
   10.300000    1.842933    1.842933    1.235098    0.000000   -0.000000   -0.000000
   10.500000    1.770884    1.770884    1.192608    0.000000    0.000000   -0.000000
   11.000000    1.684824    1.684824    1.088550    0.000000    0.000000   -0.000000
   11.500000    1.447127    1.447127    1.018596    0.000000    0.000000   -0.000000
   12.000000    1.258561    1.258561    1.070339    0.000000    0.000000   -0.000000
   12.500000    1.224481    1.224481    0.968386    0.000000    0.000000   -0.000000
   13.000000    1.087813    1.087813    0.967707    0.000000    0.000000   -0.000000
   13.500000    1.084986    1.084986    0.952470    0.000000    0.000000   -0.000000
   14.000000    0.977551    0.977551    0.895596    0.000000    0.000000   -0.000000
   14.500000    0.909657    0.909657    0.824091    0.000000    0.000000   -0.000000
   15.000000    0.945658    0.945658    0.787732    0.000000    0.000000   -0.000000
   15.500000    0.918696    0.918696    0.769545    0.000000    0.000000   -0.000000
   16.000000    1.156742    1.156742    0.867805    0.000000    0.000000   -0.000000
   16.500000    1.061431    1.061431    0.913978    0.000000    0.000000   -0.000000
   17.000000    1.106071    1.106071    0.950680    0.000000    0.000000   -0.000000
   17.500000    1.132433    1.132433    1.001526    0.000000    0.000000   -0.000000
   18.000000    0.985397    0.985397    0.885196    0.000000    0.000000   -0.000000
```

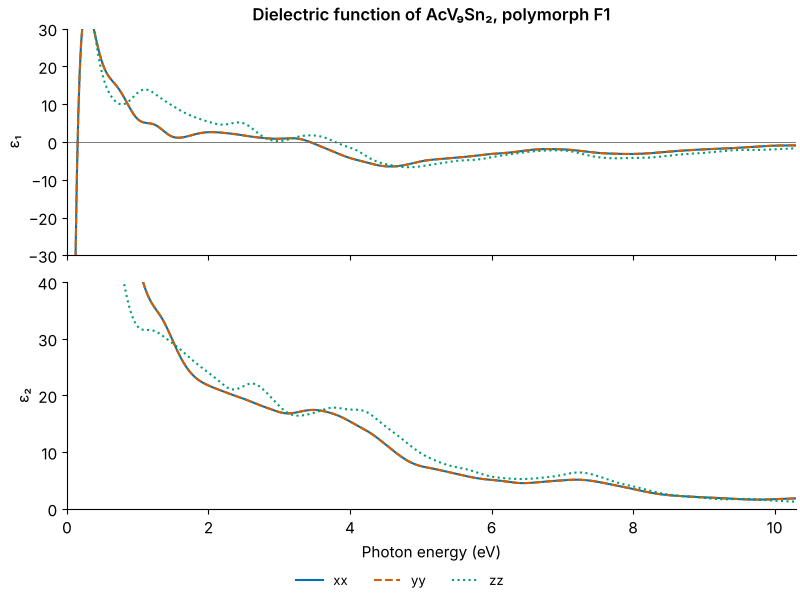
Ordering F1-1 (P-3m1). The real (top) and imaginary (bottom) diagonal parts of the dielectric tensor from independent transitions in r²SCAN+rVV10, with the free electrons' term. It is drawn from 0.1 eV, with the scales cut.

The table gives the tensor that results, in the axes above, each value as a mean over 0.02 eV. The complex index is n + ik = √ε, the absorption coefficient is α = 4πk/λ, and the reflectance face on is |(√ε − 1)/(√ε + 1)|². In the table n, k and α are those of the mean of the tensor's diagonal, and R is the mean over its three principal polarisations.

| Energy (eV) | ε₁ xx | ε₁ yy | ε₁ zz | ε₂ xx | ε₂ yy | ε₂ zz | n | k | α (1/µm) | R (%) |
| --- | --- | --- | --- | --- | --- | --- | --- | --- | --- | --- |
| 0.2 | 26.11 | 26.11 | 70.93 | 115.01 | 115.01 | 110.95 | 8.997 | 6.317 | 12.80 | 74.6 |
| 0.3 | 35.15 | 35.15 | 47.02 | 94.55 | 94.55 | 99.42 | 8.454 | 5.688 | 17.30 | 72.2 |
| 0.4 | 28.12 | 28.12 | 28.22 | 83.04 | 83.04 | 83.63 | 7.617 | 5.464 | 22.15 | 70.7 |
| 0.5 | 20.93 | 20.93 | 17.92 | 71.79 | 71.79 | 68.67 | 6.835 | 5.176 | 26.23 | 69.0 |
| 0.6 | 17.11 | 17.11 | 12.89 | 62.36 | 62.36 | 56.76 | 6.253 | 4.837 | 29.42 | 67.1 |
| 0.7 | 14.88 | 14.88 | 10.52 | 56.30 | 56.30 | 47.56 | 5.851 | 4.562 | 32.36 | 65.4 |
| 0.8 | 12.03 | 12.03 | 9.99 | 52.25 | 52.25 | 40.17 | 5.518 | 4.370 | 35.43 | 64.0 |
| 0.9 | 8.61 | 8.61 | 11.20 | 48.13 | 48.13 | 34.81 | 5.205 | 4.197 | 38.29 | 62.6 |
| 1.0 | 6.05 | 6.05 | 13.04 | 43.36 | 43.36 | 32.15 | 4.944 | 4.008 | 40.62 | 61.4 |
| 1.1 | 5.09 | 5.09 | 13.89 | 39.06 | 39.06 | 31.56 | 4.767 | 3.834 | 42.75 | 60.3 |
| 1.2 | 4.82 | 4.82 | 13.29 | 36.26 | 36.26 | 31.50 | 4.645 | 3.732 | 45.39 | 59.5 |
| 1.3 | 3.90 | 3.90 | 11.96 | 34.44 | 34.44 | 30.98 | 4.501 | 3.697 | 48.72 | 59.2 |
| 1.4 | 2.39 | 2.39 | 10.67 | 32.28 | 32.28 | 30.08 | 4.308 | 3.662 | 51.96 | 58.7 |
| 1.5 | 1.33 | 1.33 | 9.50 | 29.51 | 29.51 | 29.13 | 4.106 | 3.579 | 54.41 | 58.0 |
| 1.6 | 1.14 | 1.14 | 8.36 | 26.86 | 26.86 | 28.13 | 3.940 | 3.461 | 56.13 | 56.9 |
| 1.7 | 1.48 | 1.48 | 7.38 | 24.78 | 24.78 | 27.02 | 3.821 | 3.340 | 57.55 | 55.8 |
| 1.8 | 1.99 | 1.99 | 6.60 | 23.33 | 23.33 | 25.94 | 3.741 | 3.235 | 59.02 | 54.7 |
| 1.9 | 2.40 | 2.40 | 5.94 | 22.39 | 22.39 | 24.95 | 3.681 | 3.157 | 60.80 | 53.9 |
| 2.0 | 2.59 | 2.59 | 5.34 | 21.75 | 21.75 | 24.02 | 3.625 | 3.104 | 62.93 | 53.3 |
| 2.1 | 2.58 | 2.58 | 4.82 | 21.23 | 21.23 | 23.03 | 3.564 | 3.063 | 65.19 | 52.8 |
| 2.2 | 2.44 | 2.44 | 4.59 | 20.75 | 20.75 | 21.97 | 3.504 | 3.020 | 67.33 | 52.4 |
| 2.3 | 2.24 | 2.24 | 4.82 | 20.28 | 20.28 | 21.19 | 3.458 | 2.976 | 69.37 | 51.9 |
| 2.4 | 2.01 | 2.01 | 5.16 | 19.83 | 19.83 | 21.13 | 3.432 | 2.952 | 71.82 | 51.7 |
| 2.5 | 1.72 | 1.72 | 4.93 | 19.39 | 19.39 | 21.67 | 3.401 | 2.963 | 75.07 | 51.8 |
| 2.6 | 1.43 | 1.43 | 3.83 | 18.91 | 18.91 | 22.09 | 3.341 | 2.989 | 78.76 | 51.9 |
| 2.7 | 1.20 | 1.20 | 2.33 | 18.40 | 18.40 | 21.77 | 3.252 | 3.001 | 82.12 | 52.0 |
| 2.8 | 1.02 | 1.02 | 1.09 | 17.93 | 17.93 | 20.75 | 3.158 | 2.988 | 84.80 | 51.8 |
| 2.9 | 0.87 | 0.87 | 0.39 | 17.48 | 17.48 | 19.44 | 3.071 | 2.953 | 86.79 | 51.4 |
| 3.0 | 0.84 | 0.84 | 0.22 | 17.06 | 17.06 | 18.14 | 3.005 | 2.898 | 88.12 | 50.8 |
| 3.1 | 0.94 | 0.94 | 0.52 | 16.83 | 16.83 | 17.08 | 2.978 | 2.840 | 89.24 | 50.1 |
| 3.2 | 0.98 | 0.98 | 1.07 | 16.90 | 16.90 | 16.52 | 2.984 | 2.810 | 91.14 | 49.8 |
| 3.3 | 0.76 | 0.76 | 1.52 | 17.15 | 17.15 | 16.44 | 2.996 | 2.822 | 94.40 | 49.9 |
| 3.4 | 0.23 | 0.23 | 1.73 | 17.38 | 17.38 | 16.63 | 2.990 | 2.865 | 98.71 | 50.4 |
| 3.5 | -0.50 | -0.50 | 1.70 | 17.44 | 17.44 | 16.97 | 2.960 | 2.920 | 103.57 | 51.1 |
| 3.6 | -1.30 | -1.30 | 1.40 | 17.29 | 17.29 | 17.39 | 2.910 | 2.977 | 108.64 | 51.9 |
| 3.7 | -2.08 | -2.08 | 0.76 | 17.00 | 17.00 | 17.76 | 2.842 | 3.035 | 113.81 | 52.7 |
| 3.8 | -2.85 | -2.85 | -0.09 | 16.60 | 16.60 | 17.83 | 2.756 | 3.086 | 118.85 | 53.5 |
| 3.9 | -3.60 | -3.60 | -0.85 | 16.06 | 16.06 | 17.65 | 2.657 | 3.122 | 123.39 | 54.2 |
| 4.0 | -4.25 | -4.25 | -1.48 | 15.40 | 15.40 | 17.50 | 2.561 | 3.144 | 127.44 | 54.8 |
| 4.1 | -4.77 | -4.77 | -2.27 | 14.71 | 14.71 | 17.48 | 2.468 | 3.167 | 131.60 | 55.5 |
| 4.2 | -5.27 | -5.27 | -3.37 | 14.02 | 14.02 | 17.25 | 2.362 | 3.196 | 136.06 | 56.3 |
| 4.3 | -5.77 | -5.77 | -4.51 | 13.27 | 13.27 | 16.57 | 2.234 | 3.215 | 140.13 | 57.2 |
| 4.4 | -6.19 | -6.19 | -5.34 | 12.36 | 12.36 | 15.57 | 2.094 | 3.208 | 143.05 | 58.0 |
| 4.5 | -6.44 | -6.44 | -5.85 | 11.36 | 11.36 | 14.56 | 1.958 | 3.174 | 144.77 | 58.6 |
| 4.6 | -6.48 | -6.48 | -6.22 | 10.35 | 10.35 | 13.62 | 1.832 | 3.123 | 145.60 | 59.0 |
| 4.7 | -6.33 | -6.33 | -6.53 | 9.40 | 9.40 | 12.67 | 1.716 | 3.056 | 145.59 | 59.1 |
| 4.8 | -6.01 | -6.01 | -6.69 | 8.57 | 8.57 | 11.66 | 1.615 | 2.974 | 144.67 | 58.9 |
| 4.9 | -5.58 | -5.58 | -6.66 | 7.94 | 7.94 | 10.68 | 1.537 | 2.880 | 143.06 | 58.3 |
| 5.0 | -5.15 | -5.15 | -6.45 | 7.52 | 7.52 | 9.81 | 1.485 | 2.790 | 141.40 | 57.4 |
| 5.1 | -4.83 | -4.83 | -6.16 | 7.25 | 7.25 | 9.11 | 1.450 | 2.715 | 140.36 | 56.5 |
| 5.2 | -4.63 | -4.63 | -5.87 | 7.01 | 7.01 | 8.54 | 1.416 | 2.655 | 139.96 | 56.0 |
| 5.3 | -4.48 | -4.48 | -5.59 | 6.73 | 6.73 | 8.05 | 1.379 | 2.598 | 139.58 | 55.5 |
| 5.4 | -4.32 | -4.32 | -5.28 | 6.43 | 6.43 | 7.64 | 1.346 | 2.540 | 139.02 | 54.9 |
| 5.5 | -4.16 | -4.16 | -5.02 | 6.15 | 6.15 | 7.36 | 1.318 | 2.486 | 138.61 | 54.3 |
| 5.6 | -3.99 | -3.99 | -4.87 | 5.88 | 5.88 | 7.11 | 1.289 | 2.439 | 138.43 | 53.9 |
| 5.7 | -3.80 | -3.80 | -4.79 | 5.61 | 5.61 | 6.78 | 1.255 | 2.389 | 138.03 | 53.4 |
| 5.8 | -3.58 | -3.58 | -4.65 | 5.38 | 5.38 | 6.37 | 1.224 | 2.331 | 137.04 | 52.7 |
| 5.9 | -3.35 | -3.35 | -4.39 | 5.21 | 5.21 | 5.96 | 1.204 | 2.269 | 135.66 | 51.7 |
| 6.0 | -3.16 | -3.16 | -4.05 | 5.10 | 5.10 | 5.67 | 1.195 | 2.211 | 134.45 | 50.6 |
| 6.1 | -3.03 | -3.03 | -3.71 | 4.98 | 4.98 | 5.49 | 1.190 | 2.162 | 133.68 | 49.7 |
| 6.2 | -2.90 | -2.90 | -3.42 | 4.81 | 4.81 | 5.37 | 1.182 | 2.115 | 132.89 | 48.7 |
| 6.3 | -2.71 | -2.71 | -3.16 | 4.64 | 4.64 | 5.29 | 1.178 | 2.061 | 131.58 | 47.6 |
| 6.4 | -2.46 | -2.46 | -2.90 | 4.53 | 4.53 | 5.25 | 1.190 | 2.005 | 130.05 | 46.0 |
| 6.5 | -2.21 | -2.21 | -2.66 | 4.53 | 4.53 | 5.26 | 1.218 | 1.960 | 129.12 | 44.3 |
| 6.6 | -2.02 | -2.02 | -2.47 | 4.61 | 4.61 | 5.33 | 1.254 | 1.934 | 129.37 | 43.1 |
| 6.7 | -1.91 | -1.91 | -2.33 | 4.72 | 4.72 | 5.45 | 1.288 | 1.926 | 130.82 | 42.4 |
| 6.8 | -1.88 | -1.88 | -2.25 | 4.83 | 4.83 | 5.58 | 1.315 | 1.932 | 133.13 | 42.1 |
| 6.9 | -1.90 | -1.90 | -2.20 | 4.93 | 4.93 | 5.74 | 1.336 | 1.945 | 136.03 | 42.1 |
| 7.0 | -1.95 | -1.95 | -2.23 | 5.01 | 5.01 | 5.96 | 1.353 | 1.969 | 139.67 | 42.5 |
| 7.1 | -2.06 | -2.06 | -2.42 | 5.09 | 5.09 | 6.22 | 1.361 | 2.009 | 144.54 | 43.3 |
| 7.2 | -2.25 | -2.25 | -2.79 | 5.13 | 5.13 | 6.39 | 1.347 | 2.060 | 150.32 | 44.7 |
| 7.3 | -2.47 | -2.47 | -3.25 | 5.08 | 5.08 | 6.35 | 1.306 | 2.107 | 155.90 | 46.3 |
| 7.4 | -2.69 | -2.69 | -3.69 | 4.95 | 4.95 | 6.13 | 1.248 | 2.140 | 160.52 | 48.0 |
| 7.5 | -2.88 | -2.88 | -4.02 | 4.75 | 4.75 | 5.78 | 1.181 | 2.157 | 163.95 | 49.6 |
| 7.6 | -3.01 | -3.01 | -4.23 | 4.51 | 4.51 | 5.36 | 1.112 | 2.157 | 166.14 | 51.0 |
| 7.7 | -3.09 | -3.09 | -4.32 | 4.26 | 4.26 | 4.93 | 1.046 | 2.144 | 167.29 | 52.1 |
| 7.8 | -3.14 | -3.14 | -4.31 | 4.02 | 4.02 | 4.54 | 0.987 | 2.123 | 167.88 | 53.1 |
| 7.9 | -3.18 | -3.18 | -4.27 | 3.76 | 3.76 | 4.22 | 0.932 | 2.100 | 168.18 | 54.0 |
| 8.0 | -3.18 | -3.18 | -4.24 | 3.48 | 3.48 | 3.95 | 0.876 | 2.074 | 168.13 | 55.0 |
| 8.1 | -3.12 | -3.12 | -4.23 | 3.20 | 3.20 | 3.65 | 0.821 | 2.041 | 167.54 | 55.9 |
| 8.2 | -3.02 | -3.02 | -4.17 | 2.94 | 2.94 | 3.31 | 0.767 | 1.999 | 166.12 | 56.6 |
| 8.3 | -2.89 | -2.89 | -4.04 | 2.72 | 2.72 | 2.99 | 0.721 | 1.947 | 163.82 | 57.0 |
| 8.4 | -2.73 | -2.73 | -3.86 | 2.54 | 2.54 | 2.71 | 0.686 | 1.891 | 161.03 | 56.9 |
| 8.5 | -2.57 | -2.57 | -3.65 | 2.40 | 2.40 | 2.50 | 0.662 | 1.836 | 158.14 | 56.5 |
| 8.6 | -2.42 | -2.42 | -3.44 | 2.29 | 2.29 | 2.34 | 0.647 | 1.783 | 155.41 | 55.7 |
| 8.7 | -2.29 | -2.29 | -3.26 | 2.21 | 2.21 | 2.23 | 0.638 | 1.738 | 153.22 | 54.9 |
| 8.8 | -2.17 | -2.17 | -3.13 | 2.14 | 2.14 | 2.14 | 0.630 | 1.699 | 151.55 | 54.2 |
| 8.9 | -2.06 | -2.06 | -3.02 | 2.07 | 2.07 | 2.03 | 0.619 | 1.662 | 149.96 | 53.7 |
| 9.0 | -1.96 | -1.96 | -2.89 | 2.02 | 2.02 | 1.89 | 0.608 | 1.625 | 148.24 | 53.1 |
| 9.1 | -1.88 | -1.88 | -2.73 | 1.97 | 1.97 | 1.77 | 0.599 | 1.588 | 146.44 | 52.6 |
| 9.2 | -1.81 | -1.81 | -2.54 | 1.90 | 1.90 | 1.69 | 0.591 | 1.550 | 144.51 | 51.9 |
| 9.3 | -1.72 | -1.72 | -2.36 | 1.83 | 1.83 | 1.66 | 0.587 | 1.511 | 142.42 | 51.0 |
| 9.4 | -1.63 | -1.63 | -2.22 | 1.76 | 1.76 | 1.68 | 0.588 | 1.474 | 140.44 | 49.8 |
| 9.5 | -1.53 | -1.53 | -2.14 | 1.69 | 1.69 | 1.73 | 0.591 | 1.443 | 138.90 | 48.5 |
| 9.6 | -1.41 | -1.41 | -2.13 | 1.64 | 1.64 | 1.74 | 0.592 | 1.415 | 137.66 | 47.4 |
| 9.7 | -1.29 | -1.29 | -2.13 | 1.61 | 1.61 | 1.69 | 0.591 | 1.386 | 136.22 | 46.4 |
| 9.8 | -1.16 | -1.16 | -2.10 | 1.61 | 1.61 | 1.59 | 0.593 | 1.352 | 134.30 | 45.2 |
| 9.9 | -1.05 | -1.05 | -2.03 | 1.64 | 1.64 | 1.49 | 0.603 | 1.320 | 132.45 | 43.7 |
| 10.0 | -0.98 | -0.98 | -1.94 | 1.69 | 1.69 | 1.42 | 0.618 | 1.297 | 131.42 | 42.5 |
| 10.1 | -0.93 | -0.93 | -1.86 | 1.74 | 1.74 | 1.36 | 0.630 | 1.281 | 131.17 | 41.7 |
| 10.2 | -0.91 | -0.91 | -1.78 | 1.79 | 1.79 | 1.29 | 0.639 | 1.269 | 131.20 | 41.2 |
| 10.5 | -1.00 | -1.00 | -1.48 | 1.81 | 1.81 | 1.19 | 0.640 | 1.252 | 133.22 | 40.9 |
| 11.0 | -0.90 | -0.90 | -1.21 | 1.67 | 1.67 | 1.08 | 0.625 | 1.181 | 131.66 | 39.2 |
| 11.5 | -0.84 | -0.84 | -0.88 | 1.44 | 1.44 | 1.02 | 0.593 | 1.096 | 127.72 | 37.1 |
| 12.0 | -0.61 | -0.61 | -0.70 | 1.28 | 1.28 | 1.07 | 0.602 | 1.002 | 121.85 | 32.7 |
| 12.5 | -0.50 | -0.50 | -0.56 | 1.21 | 1.21 | 0.96 | 0.601 | 0.938 | 118.80 | 30.4 |
| 13.0 | -0.40 | -0.40 | -0.40 | 1.11 | 1.11 | 0.97 | 0.607 | 0.878 | 115.67 | 27.6 |
| 13.5 | -0.27 | -0.27 | -0.36 | 1.06 | 1.06 | 0.95 | 0.620 | 0.828 | 113.27 | 25.2 |
| 14.0 | -0.21 | -0.21 | -0.25 | 0.99 | 0.99 | 0.89 | 0.616 | 0.776 | 110.08 | 23.4 |
| 14.5 | -0.05 | -0.05 | -0.17 | 0.92 | 0.92 | 0.84 | 0.636 | 0.702 | 103.23 | 19.9 |
| 15.0 | 0.07 | 0.07 | -0.03 | 0.93 | 0.93 | 0.78 | 0.678 | 0.649 | 98.72 | 16.4 |
| 15.5 | 0.23 | 0.23 | 0.11 | 0.92 | 0.92 | 0.78 | 0.736 | 0.594 | 93.30 | 12.7 |
| 16.0 | 0.19 | 0.19 | 0.19 | 1.15 | 1.15 | 0.87 | 0.796 | 0.665 | 107.91 | 13.2 |
| 16.5 | 0.12 | 0.12 | 0.18 | 1.06 | 1.06 | 0.92 | 0.760 | 0.664 | 111.12 | 14.1 |
| 17.0 | 0.19 | 0.19 | 0.21 | 1.12 | 1.12 | 0.95 | 0.798 | 0.664 | 114.48 | 13.1 |
| 17.5 | -0.02 | -0.02 | 0.11 | 1.13 | 1.13 | 1.00 | 0.747 | 0.730 | 129.45 | 16.6 |
| 18.0 | -0.01 | -0.01 | 0.21 | 0.99 | 0.99 | 0.88 | 0.714 | 0.669 | 122.14 | 15.7 |

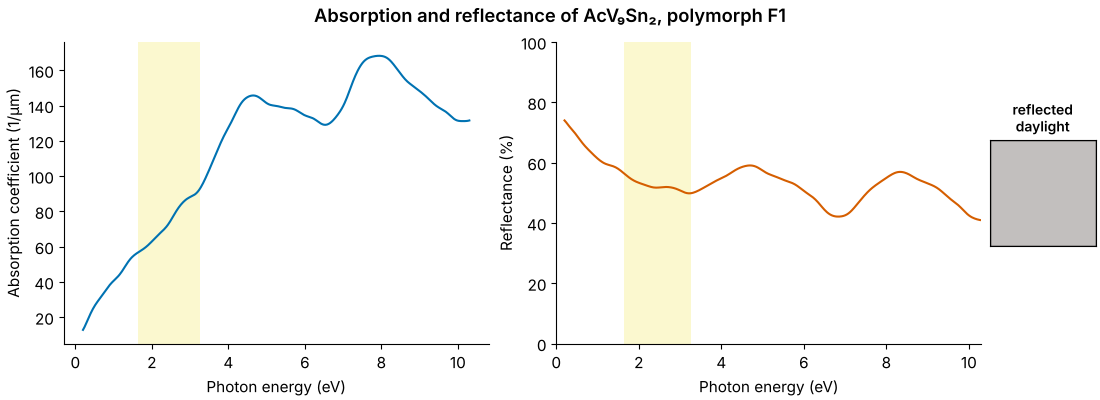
Ordering F1-1 (P-3m1). The absorption coefficient of the mean permittivity (left), and the reflectance face on as a mean over polarisations, smoothed by 0.05 eV (middle). Yellow marks the visible range. The square is the colour of reflected daylight.

Reflected daylight has the CIELAB coordinates L* 77, a* 1, b* 1, which is light grey.

### Energy loss and films

A fast electron loses energy in proportion to −Im(1/ε), which peaks at a plasmon, where ε₁ passes through zero. A peak at which ε₁ stays far from zero comes from transitions between bands, and the main plasmon can lie above the range shown. Local fields, which are left out, move such peaks.

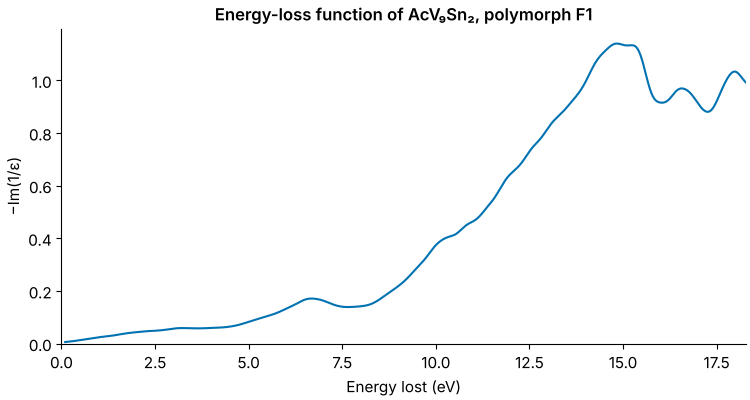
Ordering F1-1 (P-3m1). The loss function of the mean permittivity, as fast electrons would see it at small angles, smoothed by 0.1 eV.

| Peak (eV) | −Im(1/ε) | ε₁ there | ε₂ there |
| --- | --- | --- | --- |
| 14.84 | 1.14 | 0.00 | 0.87 |

A free-standing film of thickness d passes the share |(1 − r²) e^(iδ) / (1 − r² e^(2iδ))|² of the light, with r = (√ε − 1)/(√ε + 1) and δ = 2π √ε d/λ. The table gives it in %, for the mean permittivity.

| Wavelength (nm) | 5 nm | 20 nm | 50 nm |
| --- | --- | --- | --- |
| 193 | 49.0 | 7.8 | 0.2 |
| 248 | 39.1 | 4.6 | 0.1 |
| 355 | 32.0 | 5.3 | 0.3 |
| 405 | 36.2 | 7.0 | 0.6 |
| 486 | 36.8 | 7.6 | 0.9 |
| 589 | 40.0 | 9.0 | 1.5 |
| 656 | 41.1 | 9.6 | 1.7 |
| 1064 | 43.1 | 10.6 | 2.6 |
| 1550 | 44.9 | 11.4 | 3.0 |
| 2500 | 47.4 | 12.6 | 3.4 |

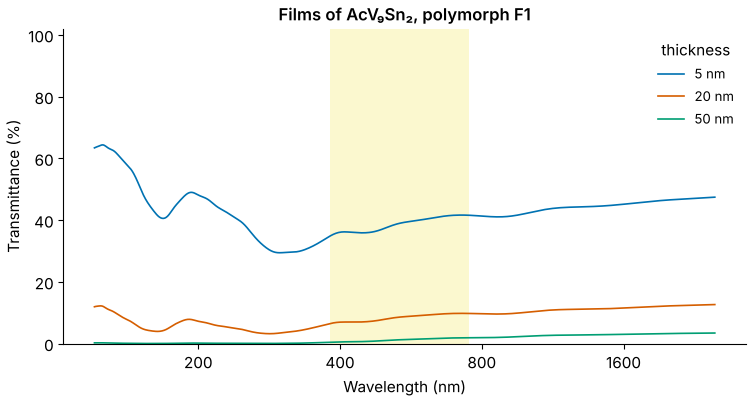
Ordering F1-1 (P-3m1). The transmittance of free-standing films of fine grains. Yellow marks the visible range.

### Error bars

Each value was found again on each mesh alone. Its error bar is their standard deviation. The meshes are close to each other, and all have the same count along a₃, so that covers only part of the sampling's error, and not the smearing, the functional or the assumed damping. Every mesh has the carriers' plasma energies, whose own error is left out.

|  | Value | 12×12×4 | 13×13×4 | 14×14×4 | ± |
| --- | --- | --- | --- | --- | --- |
| Plasma edge along x, where ε₁ first rises through zero (eV) | 0.15 | 0.15 | 0.15 | 0.15 | 0.00 |
| Plasma edge along y, where ε₁ first rises through zero (eV) | 0.15 | 0.15 | 0.15 | 0.15 | 0.00 |
| Reflectance at 193 nm (%) | 45.6 | 45.6 | 45.5 | 45.6 | 0.0 |
| Reflectance at 450 nm (%) | 51.9 | 51.9 | 51.9 | 51.9 | 0.0 |
| Reflectance at 589 nm (%) | 52.8 | 52.8 | 52.8 | 52.8 | 0.0 |
| Reflectance at 1550 nm (%) | 64.0 | 64.0 | 64.0 | 64.0 | 0.0 |

## Ordering F1-2 (P-3m1)

### Set-up

The cell has 36 atoms, and these vectors in Å, which fix the axes x, y and z and all fractional coordinates: a₁ = (4.3706, 0.0000, 0.0000); a₂ = (-2.1853, 3.7851, 0.0000); a₃ = (0.0000, 0.0000, 39.2231). The ground state is that of r²SCAN+rVV10 in VASP, at 600 eV on a 9×9×1 mesh, with 468 valence electrons. No Hubbard U is added. The spins are collinear, with opposed sublattices, as in the relaxation, which need not be the lowest order.

```
       N       E                     dE             d eps       ncg     rms          rms(c)
DAV:   1     0.203955916742E+05    0.20396E+05   -0.11628E+05 22848   0.870E+03
DAV:   2     0.931205416557E+04   -0.11084E+05   -0.10428E+05 18944   0.274E+03
DAV:   3     0.214349730623E+04   -0.71686E+04   -0.69788E+04 22768   0.173E+03
DAV:   4    -0.260444143085E+03   -0.24039E+04   -0.23152E+04 25272   0.116E+03
DAV:   5    -0.740394036550E+03   -0.47995E+03   -0.45312E+03 22712   0.618E+02
DAV:   6    -0.904904917516E+03   -0.16451E+03   -0.15338E+03 25712   0.304E+02    0.772E+01
DAV:   7    -0.716234930540E+03    0.18867E+03   -0.78421E+02 25904   0.227E+02    0.415E+01
DAV:   8    -0.747664520701E+03   -0.31430E+02   -0.38164E+02 25920   0.167E+02    0.318E+01
DAV:   9    -0.763618175484E+03   -0.15954E+02   -0.20882E+02 25864   0.107E+02    0.296E+01
DAV:  10    -0.768111665197E+03   -0.44935E+01   -0.10193E+02 24596   0.853E+01    0.241E+01
DAV:  11    -0.774669412883E+03   -0.65577E+01   -0.77464E+01 25388   0.524E+01    0.186E+01
DAV:  12    -0.777076494245E+03   -0.24071E+01   -0.24676E+01 21116   0.558E+01    0.148E+01
DAV:  13    -0.780284290697E+03   -0.32078E+01   -0.49267E+01 25536   0.325E+01    0.889E+00
DAV:  14    -0.781122361590E+03   -0.83807E+00   -0.16011E+01 24048   0.287E+01    0.589E+00
DAV:  15    -0.782158005348E+03   -0.10356E+01   -0.12403E+01 25768   0.151E+01    0.441E+00
DAV:  16    -0.782698264561E+03   -0.54026E+00   -0.51844E+00 24132   0.147E+01    0.274E+00
DAV:  17    -0.783034898289E+03   -0.33663E+00   -0.33782E+00 25664   0.834E+00    0.203E+00
DAV:  18    -0.783229554663E+03   -0.19466E+00   -0.17453E+00 25712   0.680E+00    0.201E+00
DAV:  19    -0.783340761384E+03   -0.11121E+00   -0.10044E+00 25920   0.396E+00    0.213E+00
DAV:  20    -0.783311524974E+03    0.29236E-01   -0.57614E-01 25560   0.399E+00    0.273E+00
DAV:  21    -0.783513472846E+03   -0.20195E+00   -0.68158E-01 24952   0.379E+00    0.180E+00
DAV:  22    -0.783649495019E+03   -0.13602E+00   -0.11353E+00 25560   0.456E+00    0.888E-01
DAV:  23    -0.783704273559E+03   -0.54779E-01   -0.42492E-01 25848   0.390E+00    0.837E-01
DAV:  24    -0.783735284567E+03   -0.31011E-01   -0.23439E-01 25832   0.203E+00    0.816E-01
DAV:  25    -0.783769406030E+03   -0.34121E-01   -0.28051E-01 25616   0.226E+00    0.387E-01
DAV:  26    -0.783788080535E+03   -0.18675E-01   -0.18646E-01 25608   0.195E+00    0.273E-01
DAV:  27    -0.783799238375E+03   -0.11158E-01   -0.94706E-02 25432   0.160E+00    0.195E-01
DAV:  28    -0.783805469920E+03   -0.62315E-02   -0.61159E-02 25208   0.103E+00    0.159E-01
DAV:  29    -0.783809164242E+03   -0.36943E-02   -0.36170E-02 24296   0.900E-01    0.146E-01
DAV:  30    -0.783812213821E+03   -0.30496E-02   -0.26877E-02 22712   0.642E-01    0.135E-01
DAV:  31    -0.783814429864E+03   -0.22160E-02   -0.18642E-02 22112   0.604E-01    0.115E-01
DAV:  32    -0.783816104088E+03   -0.16742E-02   -0.15221E-02 22336   0.506E-01    0.864E-02
DAV:  33    -0.783817229967E+03   -0.11259E-02   -0.10058E-02 19312   0.451E-01    0.753E-02
DAV:  34    -0.783817831047E+03   -0.60108E-03   -0.57619E-03 15064   0.342E-01    0.101E-01
DAV:  35    -0.783818021933E+03   -0.19089E-03   -0.29794E-03 15120   0.267E-01    0.142E-01
DAV:  36    -0.783818181672E+03   -0.15974E-03   -0.17266E-03 14360   0.173E-01    0.165E-01
DAV:  37    -0.783818222874E+03   -0.41202E-04   -0.10228E-03 14816   0.156E-01    0.177E-01
DAV:  38    -0.783818825162E+03   -0.60229E-03   -0.17658E-03 15280   0.165E-01    0.128E-01
DAV:  39    -0.783819115068E+03   -0.28991E-03   -0.12355E-03 15864   0.179E-01    0.107E-01
DAV:  40    -0.783819260869E+03   -0.14580E-03   -0.78001E-04 14664   0.138E-01    0.104E-01
DAV:  41    -0.783819529304E+03   -0.26844E-03   -0.10318E-03 16472   0.133E-01    0.862E-02
DAV:  42    -0.783819568319E+03   -0.39015E-04   -0.47048E-04 14472   0.143E-01    0.889E-02
DAV:  43    -0.783819597578E+03   -0.29259E-04   -0.24116E-04 12000   0.808E-02    0.952E-02
DAV:  44    -0.783819643944E+03   -0.46366E-04   -0.17453E-04 12288   0.895E-02    0.919E-02
DAV:  45    -0.783819638507E+03    0.54377E-05   -0.96632E-05 11288   0.807E-02
   1 F= -.78381964E+03 E0= -.78376369E+03  d E =-.111906E+00  mag=     7.2224
```
